# The search for the structures of Rb2Sr2AsN

The nominal charges in Rb2Sr2AsN are Rb +1, Sr +2, As -3 and N -3. A search relaxed 30744 starts, in cells of up to 54 atoms, and found 2813 distinct states, numbered from the lowest. These energies come from a learned interatomic potential, not from DFT, and are for static structures at zero pressure. They are in meV per atom above the lowest state. A structure is given by its space group, its conventional cell in Å and degrees, and one atom of each site, with its Wyckoff position and fractional coordinates. Wave vectors and meshes refer to the primitive cell that was calculated, which isn't always the one printed. An atom's neighbours are those within 1.2 times the distance of its nearest, with each distance scaled by the two atoms' covalent radii, and any within the sum of those radii.

## The course of the search

Of the states, 1 lies within 5 meV/atom of the lowest, 5 within 10, 110 within 25, 496 within 50 and 1578 within 100. After the first search, 3 more lineages each began from starts of their own, and then all were merged. Before the merger the first search ended at 0.0 meV/atom, and the others at +30.1, 0.0 and 0.0. Of the single starts from known types or random cells, 6 relaxed straight to the lowest state, or were merged with one that did; a search can also get there by changing other states. Within 50 meV/atom of it, starts reached 483 states, 286 of them only once and 28 twice. By the Chao1 estimate about 1405 more in that range were missed.

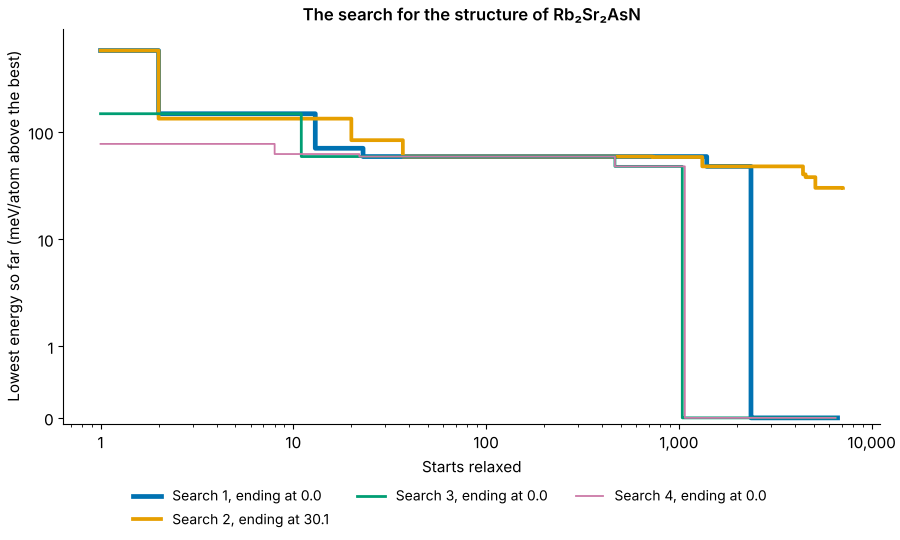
The lowest energy against the number of starts in 4 independent searches, which ended at 0.0, 30.1, 0.0 and 0.0 meV/atom above the lowest state. They were then merged, and 3,960 more starts, not shown, found nothing lower. The energy axis is linear up to 1 meV/atom and logarithmic above.

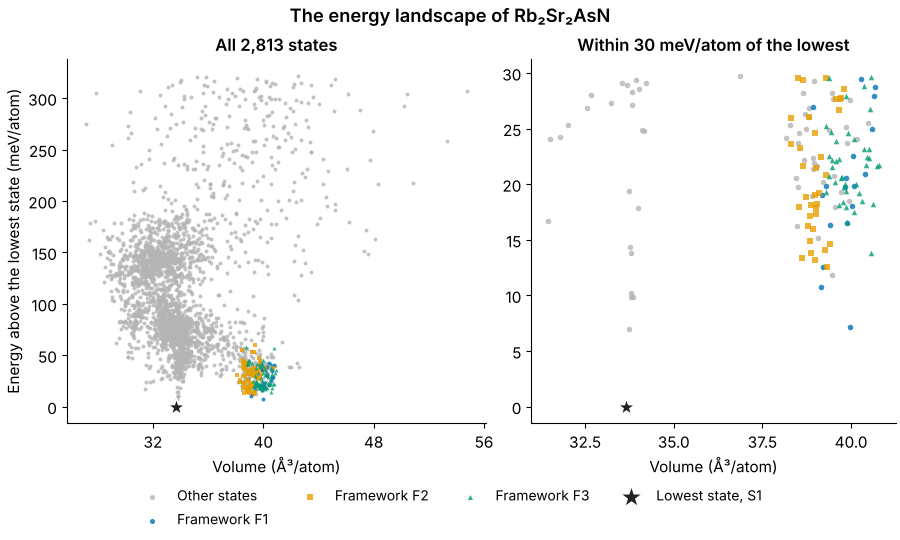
The energy and volume of the 2,813 states that the search relaxed fully, of which 153 lie within 30 meV/atom of the lowest. The lowest, S1, has space group C2/m and 33.67 Å³/atom. Only the lower starts were followed to the end, so high states are under-counted. A framework's colour marks any state that loosely matches its geometry, in a cell of any size.

## The low-lying structures

S1, with 12 atoms in the cell that was calculated:
C2/m; a 12.793, b 5.179, c 12.926, α 90.0, β 109.4, γ 90.0
Rb 4i 0.655 0.000 0.240
Rb 4i 0.862 0.000 0.039
Sr 4i 0.185 0.500 0.545
Sr 4i 0.040 0.000 0.641
As 4i 0.856 0.500 0.215
N 4i 0.143 0.000 0.505
Rb has 3 or 4 As/N at 3.45–3.74 Å; Sr has 4 As/N at 2.47–3.31 Å.
Volume 33.67 Å³/atom. Energy 0.0 meV/atom.
By those neighbours, the Rb polyhedra share corners and edges with one another and form sheets; the Sr polyhedra share corners and edges with one another and form sheets. All the bonds between cations and anions together form a three-dimensional network.

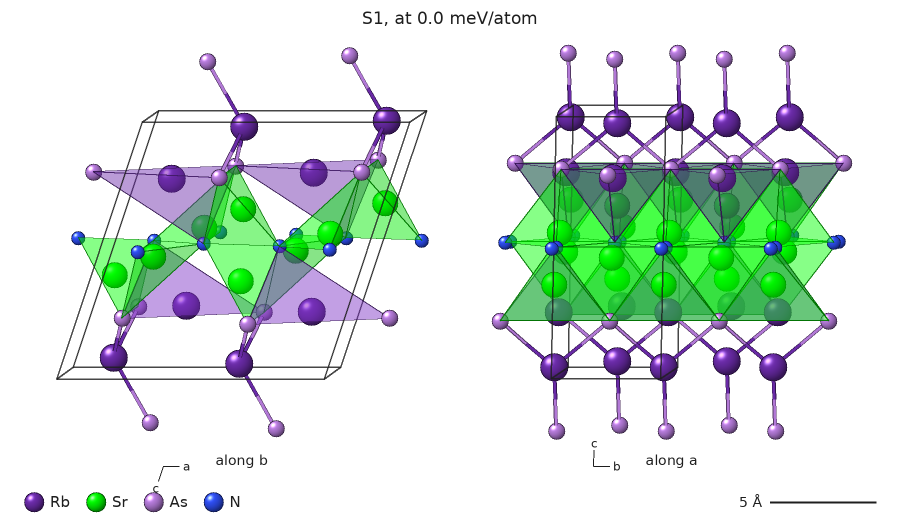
S1, at 0.0 meV/atom, seen along b (left) and along a (right), with its conventional cell outlined. Polyhedra are drawn round Rb and Sr where four to nine neighbours enclose it.

S2, with 48 atoms in the cell that was calculated:
P1; a 5.170, b 12.785, c 24.606, α 84.6, β 90.0, γ 90.0
Rb 0.513 0.808 0.868
Rb 0.013 0.600 0.771
Rb 0.514 0.705 0.629
Rb 0.014 0.909 0.731
Rb 0.015 0.747 0.368
Rb 0.514 0.411 0.265
Rb 0.013 0.786 0.116
Rb 0.013 0.307 0.871
Rb 0.013 0.602 0.235
Rb 0.513 0.103 0.769
Rb 0.014 0.205 0.632
Rb 0.514 0.413 0.729
Rb 0.515 0.227 0.384
Rb 0.514 0.920 0.221
Rb 0.512 0.266 0.132
Rb 0.014 0.094 0.279
Sr 0.014 0.636 0.521
Sr 0.013 0.877 0.974
Sr 0.014 0.949 0.572
Sr 0.013 0.560 0.931
Sr 0.513 0.707 0.020
Sr 0.514 0.806 0.477
Sr 0.513 0.022 0.068
Sr 0.515 0.489 0.427
Sr 0.514 0.136 0.526
Sr 0.513 0.377 0.979
Sr 0.514 0.453 0.569
Sr 0.513 0.063 0.928
Sr 0.013 0.207 0.023
Sr 0.014 0.305 0.480
Sr 0.013 0.523 0.073
Sr 0.015 0.991 0.432
As 0.013 0.020 0.856
As 0.014 0.495 0.641
As 0.515 0.954 0.359
As 0.513 0.581 0.142
As 0.513 0.517 0.858
As 0.514 0.992 0.644
As 0.015 0.432 0.357
As 0.013 0.059 0.141
N 0.513 0.901 0.995
N 0.514 0.611 0.500
N 0.014 0.830 0.498
N 0.013 0.684 0.002
N 0.013 0.402 0.000
N 0.014 0.112 0.505
N 0.514 0.329 0.498
N 0.513 0.183 0.001
Rb has 3 or 4 As/N at 3.21–4.06 Å (uncounted ones from 4.10); Sr has 4 As/N at 2.46–3.33 Å.
Volume 33.73 Å³/atom. Energy +6.9 meV/atom.
By those neighbours, the Rb polyhedra share corners and edges with one another and form sheets; the Sr polyhedra share corners and edges with one another and form sheets. All the bonds between cations and anions together form a three-dimensional network.

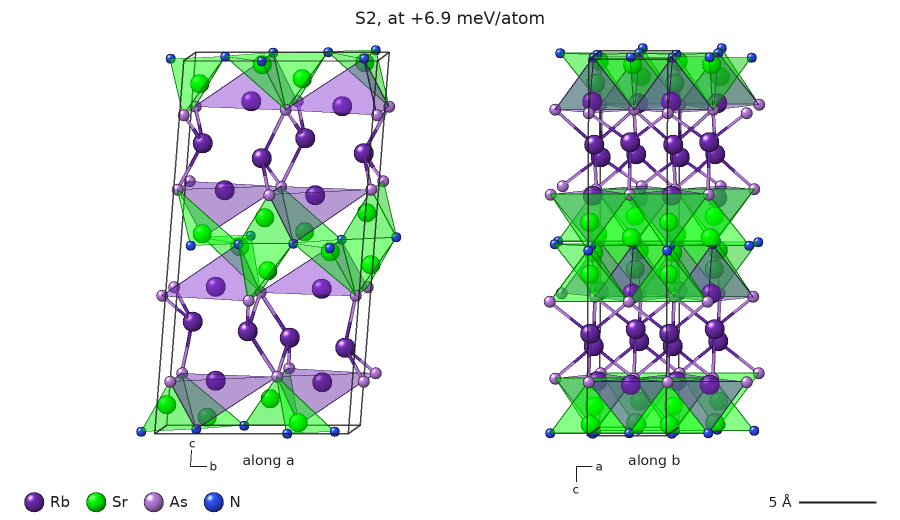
S2, at +6.9 meV/atom, seen along a (left) and along b (right), with its conventional cell outlined. Polyhedra are drawn round Rb and Sr where four to nine neighbours enclose it.

S3, with 48 atoms in the cell that was calculated:
P-1; a 7.702, b 15.430, c 16.383, α 83.5, β 82.8, γ 89.0
Rb 2i 0.267 0.774 0.403
Rb 2i 0.194 0.231 0.730
Rb 2i 0.761 0.501 0.398
Rb 2i 0.721 0.453 0.733
Rb 2i 0.304 0.272 0.400
Rb 2i 0.145 0.748 0.728
Rb 2i 0.771 0.998 0.407
Rb 2i 0.692 0.963 0.744
Sr 2i 0.375 0.311 0.902
Sr 2i 0.072 0.911 0.108
Sr 2i 0.393 0.078 0.904
Sr 2i 0.086 0.689 0.080
Sr 2i 0.368 0.818 0.897
Sr 2i 0.080 0.408 0.100
Sr 2i 0.379 0.588 0.891
Sr 2i 0.108 0.174 0.081
As 2i 0.677 0.220 0.807
As 2i 0.160 0.457 0.814
As 2i 0.675 0.715 0.809
As 2i 0.169 0.962 0.801
N 2i 0.152 0.196 0.926
N 2i 0.312 0.019 0.065
N 2i 0.143 0.694 0.926
N 2i 0.575 0.924 0.934
Rb has 1 to 6 As/N at 3.13–4.36 Å; Sr has 3 to 7 As/N at 2.46–3.29 Å; N–N contacts of 1.24 Å.
Volume 39.98 Å³/atom. Energy +7.1 meV/atom.
By those neighbours, the Rb polyhedra share corners and edges with one another and form sheets; the Sr polyhedra share corners, edges and faces with one another and form sheets. All the bonds between cations and anions together form sheets.

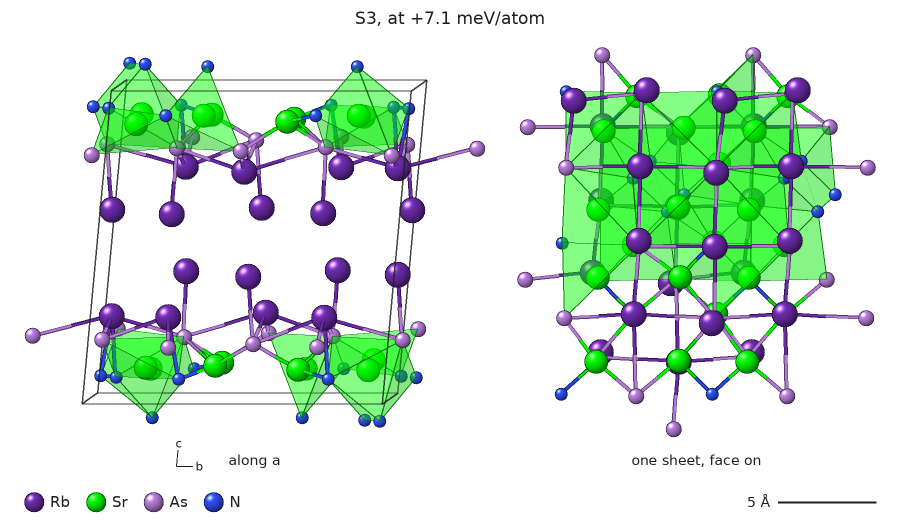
S3, at +7.1 meV/atom, seen along a (left) and as one sheet, face on (right), with its conventional cell outlined. Polyhedra are drawn round Sr where four to nine neighbours enclose it.

S4, with 36 atoms in the cell that was calculated:
C2/m; a 24.681, b 5.172, c 22.177, α 90.0, β 120.6, γ 90.0
Rb 4i 0.375 0.500 0.987
Rb 4i 0.951 0.500 0.674
Rb 4i 0.352 0.500 0.767
Rb 4i 0.967 0.500 0.888
Rb 4i 0.197 0.000 0.671
Rb 4i 0.262 0.000 0.561
Sr 4i 0.080 0.000 0.722
Sr 4i 0.242 0.000 0.944
Sr 4i 0.099 0.500 0.846
Sr 4i 0.226 0.500 0.823
Sr 4i 0.928 0.500 0.388
Sr 4i 0.932 0.000 0.506
As 4i 0.313 0.000 0.851
As 4i 0.011 0.000 0.815
As 4i 0.159 0.500 0.536
N 4i 0.111 0.500 0.739
N 4i 0.213 0.500 0.927
N 4i 0.955 0.000 0.405
Rb has 3 or 4 As/N at 3.23–4.03 Å (uncounted ones from 4.08); Sr has 4 As/N at 2.46–3.32 Å.
Volume 33.85 Å³/atom. Energy +9.8 meV/atom.
By those neighbours, the Rb polyhedra share corners and edges with one another and form sheets; the Sr polyhedra share corners and edges with one another and form sheets. All the bonds between cations and anions together form a three-dimensional network.

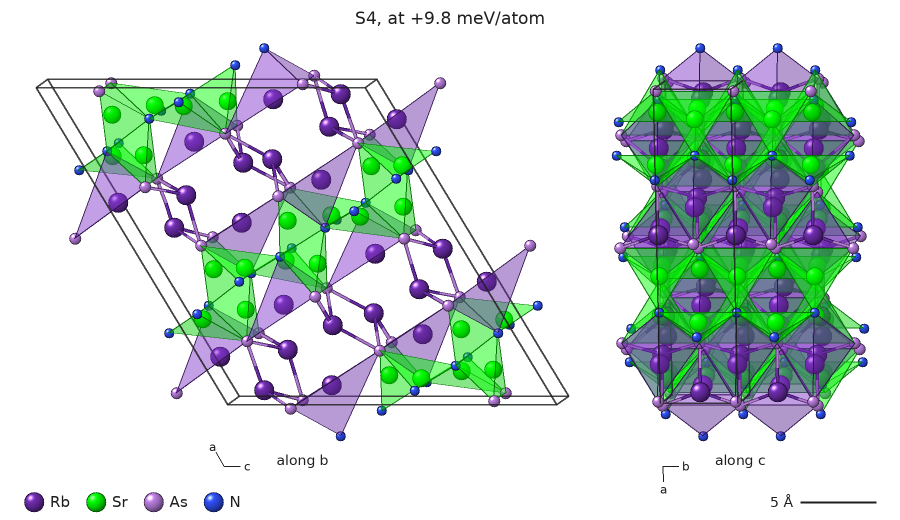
S4, at +9.8 meV/atom, seen along b (left) and along c (right), with its conventional cell outlined. Polyhedra are drawn round Rb and Sr where four to nine neighbours enclose it.

S5, with 36 atoms in the cell that was calculated:
P1; a 5.153, b 6.917, c 36.802, α 92.2, β 90.0, γ 111.9
Rb 0.644 0.169 0.244
Rb 0.160 0.205 0.082
Rb 0.847 0.582 0.319
Rb 0.955 0.794 0.007
Rb 0.819 0.530 0.583
Rb 0.280 0.452 0.410
Rb 0.550 0.991 0.649
Rb 0.540 0.971 0.342
Rb 0.522 0.929 0.916
Rb 0.982 0.852 0.743
Rb 0.261 0.407 0.984
Rb 0.251 0.390 0.677
Sr 0.234 0.351 0.179
Sr 0.568 0.021 0.147
Sr 0.890 0.664 0.116
Sr 0.912 0.709 0.210
Sr 0.878 0.650 0.482
Sr 0.222 0.337 0.512
Sr 0.551 0.995 0.450
Sr 0.549 0.992 0.543
Sr 0.579 0.045 0.814
Sr 0.923 0.732 0.844
Sr 0.252 0.390 0.783
Sr 0.251 0.386 0.876
As 0.359 0.604 0.258
As 0.442 0.769 0.068
As 0.112 0.115 0.591
As 0.989 0.872 0.402
As 0.812 0.509 0.924
As 0.690 0.266 0.735
N 0.759 0.403 0.164
N 0.043 0.970 0.163
N 0.409 0.711 0.495
N 0.692 0.277 0.498
N 0.110 0.105 0.828
N 0.393 0.671 0.831
Rb has 3 or 4 As/N at 3.38–3.82 Å; Sr has 4 As/N at 2.47–3.31 Å.
Volume 33.79 Å³/atom. Energy +9.9 meV/atom.
By those neighbours, the Rb polyhedra share corners and edges with one another and form sheets; the Sr polyhedra share corners and edges with one another and form sheets. All the bonds between cations and anions together form a three-dimensional network.

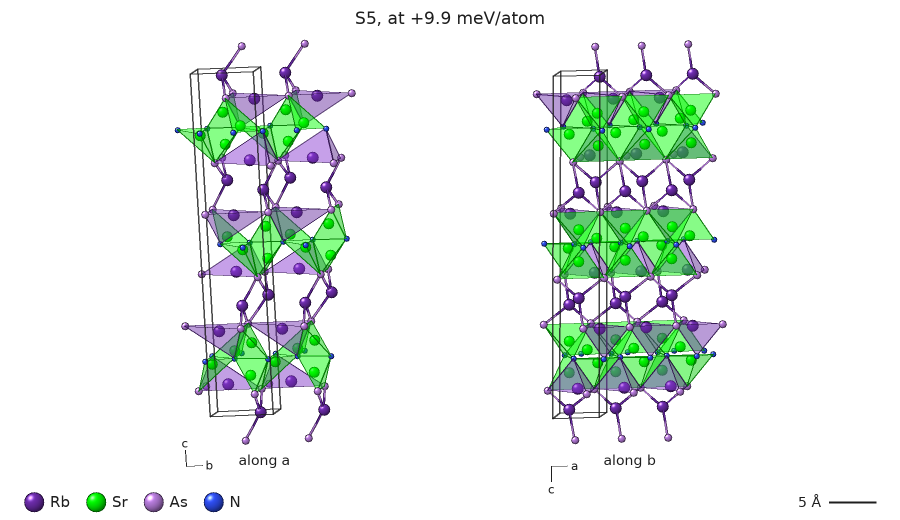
S5, at +9.9 meV/atom, seen along a (left) and along b (right), with its conventional cell outlined. Polyhedra are drawn round Rb and Sr where four to nine neighbours enclose it.

S6, with 36 atoms in the cell that was calculated:
Cm; a 36.183, b 5.165, c 13.635, α 90.0, β 107.3, γ 90.0
Rb 2a 0.627 0.500 0.978
Rb 2a 0.717 0.000 0.972
Rb 2a 0.716 0.500 0.676
Rb 2a 0.625 0.000 0.683
Rb 2a 0.794 0.000 0.306
Rb 2a 0.949 0.500 0.407
Rb 2a 0.878 0.000 0.975
Rb 2a 0.795 0.500 0.010
Rb 2a 0.964 0.500 0.678
Rb 2a 0.548 0.500 0.644
Rb 2a 0.893 0.000 0.245
Rb 2a 0.549 0.000 0.348
Sr 2a 0.776 0.000 0.570
Sr 2a 0.566 0.000 0.084
Sr 2a 0.654 0.000 0.432
Sr 2a 0.688 0.000 0.222
Sr 2a 0.940 0.500 0.913
Sr 2a 0.735 0.500 0.404
Sr 2a 0.820 0.500 0.751
Sr 2a 0.861 0.500 0.551
Sr 2a 0.608 0.500 0.251
Sr 2a 0.902 0.000 0.740
Sr 2a 0.982 0.000 0.102
Sr 2a 0.523 0.500 0.903
As 2a 0.563 0.000 0.837
As 2a 0.780 0.000 0.818
As 2a 0.728 0.500 0.154
As 2a 0.935 0.500 0.145
As 2a 0.907 0.000 0.507
As 2a 0.615 0.500 0.500
N 2a 0.550 0.500 0.096
N 2a 0.793 0.500 0.559
N 2a 0.720 0.000 0.412
N 2a 0.956 0.000 0.905
N 2a 0.887 0.500 0.748
N 2a 0.623 0.000 0.242
Rb has 3 or 4 As/N at 3.21–4.22 Å (uncounted ones from 4.11); Sr has 4 As/N at 2.45–3.35 Å.
Volume 33.80 Å³/atom. Energy +10.2 meV/atom.
By those neighbours, the Rb polyhedra share corners and edges with one another and form sheets; the Sr polyhedra share corners and edges with one another and form sheets. All the bonds between cations and anions together form a three-dimensional network.

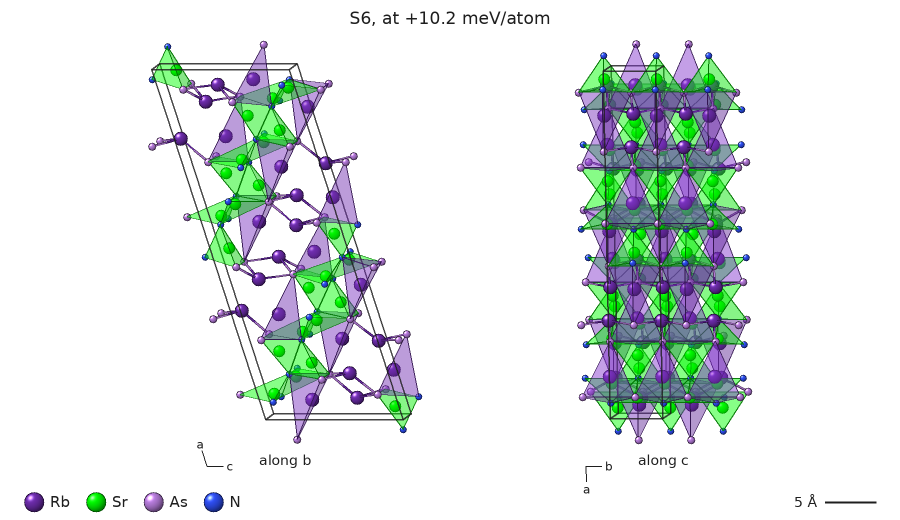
S6, at +10.2 meV/atom, seen along b (left) and along c (right), with its conventional cell outlined. Polyhedra are drawn round Rb and Sr where four to nine neighbours enclose it.

S7, with 48 atoms in the cell that was calculated:
P1; a 7.527, b 15.125, c 16.742, α 83.2, β 83.1, γ 89.6
Rb 0.240 0.534 0.899
Rb 0.140 0.999 0.240
Rb 0.805 0.039 0.771
Rb 0.683 0.217 0.240
Rb 0.294 0.288 0.770
Rb 0.214 0.255 0.095
Rb 0.781 0.539 0.768
Rb 0.693 0.998 0.093
Rb 0.262 0.022 0.904
Rb 0.136 0.482 0.240
Rb 0.759 0.275 0.899
Rb 0.683 0.732 0.240
Rb 0.259 0.802 0.757
Rb 0.207 0.756 0.115
Rb 0.732 0.768 0.912
Rb 0.679 0.493 0.105
Sr 0.372 0.090 0.397
Sr 0.051 0.680 0.600
Sr 0.868 0.859 0.410
Sr 0.587 0.450 0.598
Sr 0.349 0.851 0.400
Sr 0.044 0.446 0.588
Sr 0.871 0.085 0.422
Sr 0.578 0.687 0.603
Sr 0.337 0.570 0.409
Sr 0.054 0.173 0.604
Sr 0.857 0.331 0.404
Sr 0.620 0.946 0.617
Sr 0.364 0.334 0.394
Sr 0.096 0.942 0.580
Sr 0.882 0.569 0.420
Sr 0.595 0.177 0.586
As 0.650 0.977 0.295
As 0.288 0.542 0.692
As 0.132 0.225 0.299
As 0.791 0.302 0.691
As 0.641 0.484 0.311
As 0.303 0.054 0.699
As 0.122 0.719 0.321
As 0.809 0.793 0.709
N 0.120 0.963 0.429
N 0.807 0.570 0.569
N 0.426 0.845 0.553
N 0.581 0.839 0.509
N 0.117 0.447 0.440
N 0.845 0.067 0.577
N 0.299 0.785 0.558
N 0.589 0.216 0.438
Rb has 1 to 6 As/N at 3.13–4.33 Å; Sr has 3 to 6 As/N at 2.37–3.50 Å; N–N contacts of 1.31–1.32 Å.
Volume 39.15 Å³/atom. Energy +10.8 meV/atom.
By those neighbours, the Rb polyhedra share corners and edges with one another and form sheets; the Sr polyhedra share corners, edges and faces with one another and form sheets. All the bonds between cations and anions together form sheets.

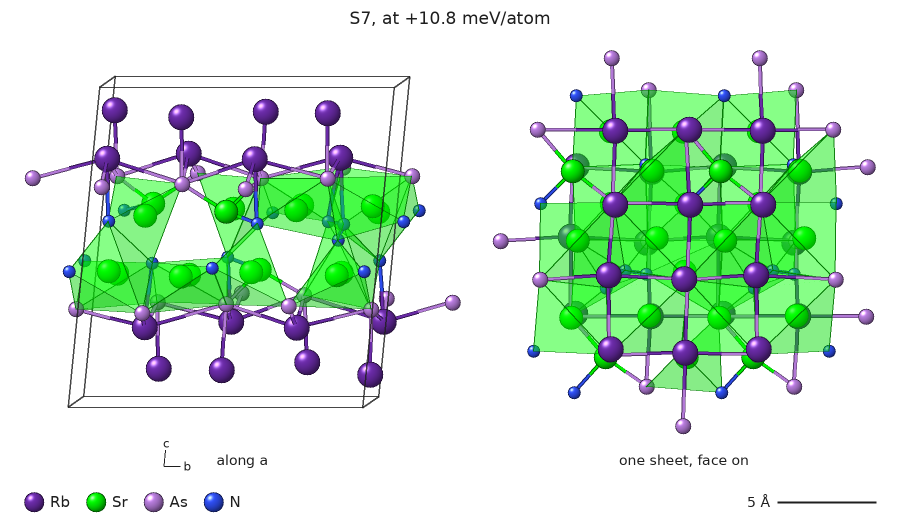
S7, at +10.8 meV/atom, seen along a (left) and as one sheet, face on (right), with its conventional cell outlined. Polyhedra are drawn round Sr where four to nine neighbours enclose it.

S8, with 48 atoms in the cell that was calculated:
P1; a 7.523, b 14.897, c 17.111, α 94.3, β 97.6, γ 91.1
Rb 0.705 0.466 0.897
Rb 0.866 0.002 0.247
Rb 0.153 0.008 0.762
Rb 0.286 0.776 0.232
Rb 0.716 0.683 0.762
Rb 0.766 0.743 0.100
Rb 0.143 0.476 0.757
Rb 0.311 0.008 0.118
Rb 0.712 0.976 0.903
Rb 0.873 0.492 0.231
Rb 0.236 0.745 0.898
Rb 0.303 0.271 0.253
Rb 0.706 0.220 0.765
Rb 0.777 0.237 0.109
Rb 0.236 0.244 0.941
Rb 0.310 0.512 0.098
Sr 0.627 0.897 0.399
Sr 0.898 0.314 0.578
Sr 0.111 0.157 0.419
Sr 0.379 0.564 0.606
Sr 0.624 0.137 0.386
Sr 0.901 0.556 0.566
Sr 0.091 0.915 0.432
Sr 0.359 0.319 0.593
Sr 0.637 0.406 0.392
Sr 0.889 0.840 0.614
Sr 0.127 0.646 0.398
Sr 0.367 0.075 0.584
Sr 0.652 0.637 0.371
Sr 0.891 0.069 0.568
Sr 0.122 0.416 0.419
Sr 0.367 0.844 0.635
As 0.319 0.008 0.316
As 0.678 0.445 0.693
As 0.873 0.774 0.297
As 0.138 0.698 0.701
As 0.536 0.730 0.515
As 0.335 0.513 0.293
As 0.671 0.991 0.706
As 0.862 0.270 0.305
N 0.846 0.024 0.425
N 0.148 0.442 0.567
N 0.610 0.206 0.531
N 0.428 0.281 0.438
N 0.884 0.534 0.417
N 0.133 0.943 0.582
N 0.577 0.276 0.488
N 0.129 0.192 0.569
Rb has 0 to 5 As/N at 3.06–4.18 Å (uncounted ones from 3.95); Sr has 3 to 6 As/N at 2.44–3.42 Å (uncounted ones from 3.00); N–N contacts of 1.33 Å.
Volume 39.47 Å³/atom. Energy +11.8 meV/atom.
By those neighbours, the Rb polyhedra share corners and edges with one another and form isolated groups and chains; the Sr polyhedra share corners, edges and faces with one another and form sheets. All the bonds between cations and anions together form isolated groups and sheets.

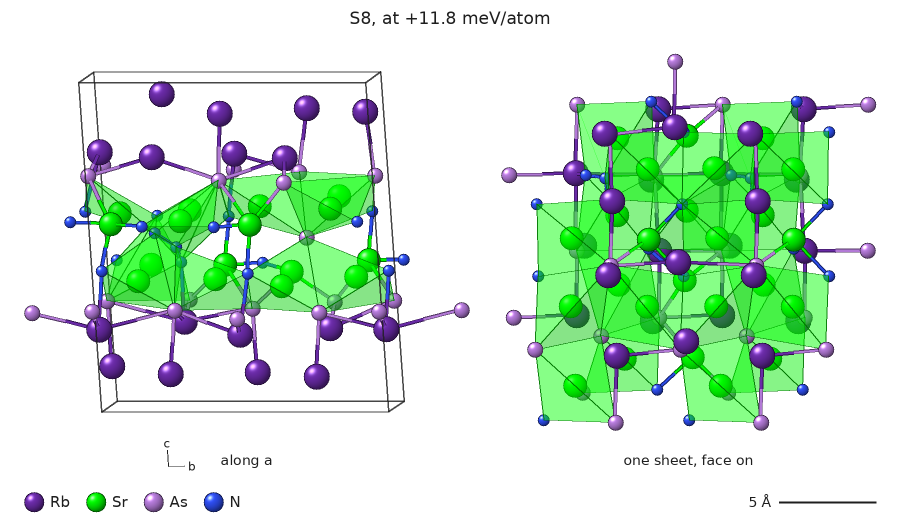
S8, at +11.8 meV/atom, seen along a (left) and as one sheet, face on (right), with its conventional cell outlined. Polyhedra are drawn round Sr where four to nine neighbours enclose it.

S9, with 48 atoms in the cell that was calculated:
P1; a 7.574, b 15.087, c 16.632, α 95.3, β 96.1, γ 90.6
Rb 0.723 0.220 0.409
Rb 0.807 0.750 0.720
Rb 0.233 0.498 0.398
Rb 0.284 0.532 0.730
Rb 0.713 0.452 0.267
Rb 0.764 0.486 0.600
Rb 0.191 0.234 0.277
Rb 0.275 0.764 0.588
Rb 0.722 0.718 0.390
Rb 0.815 0.240 0.737
Rb 0.228 0.996 0.407
Rb 0.305 0.035 0.734
Rb 0.693 0.948 0.263
Rb 0.770 0.988 0.590
Rb 0.184 0.744 0.260
Rb 0.277 0.266 0.607
Sr 0.625 0.672 0.896
Sr 0.921 0.085 0.123
Sr 0.077 0.899 0.875
Sr 0.373 0.311 0.101
Sr 0.609 0.904 0.891
Sr 0.907 0.306 0.084
Sr 0.091 0.678 0.913
Sr 0.389 0.080 0.107
Sr 0.615 0.148 0.915
Sr 0.923 0.592 0.098
Sr 0.075 0.392 0.899
Sr 0.383 0.835 0.082
Sr 0.615 0.393 0.895
Sr 0.910 0.823 0.071
Sr 0.088 0.160 0.926
Sr 0.384 0.591 0.102
As 0.329 0.763 0.792
As 0.669 0.220 0.205
As 0.839 0.525 0.809
As 0.159 0.459 0.188
As 0.322 0.262 0.815
As 0.676 0.721 0.182
As 0.823 0.028 0.793
As 0.175 0.955 0.204
N 0.851 0.793 0.918
N 0.147 0.191 0.079
N 0.667 0.029 0.015
N 0.332 0.955 0.982
N 0.846 0.286 0.933
N 0.152 0.697 0.064
N 0.359 0.020 0.943
N 0.639 0.964 0.054
Rb has 1 to 5 As/N at 3.25–4.27 Å (uncounted ones from 4.09); Sr has 3 to 7 As/N at 2.46–3.32 Å; N–N contacts of 1.25 Å.
Volume 39.20 Å³/atom. Energy +12.5 meV/atom.
By those neighbours, the Rb polyhedra share corners and edges with one another and form chains; the Sr polyhedra share corners, edges and faces with one another and form sheets. All the bonds between cations and anions together form sheets.

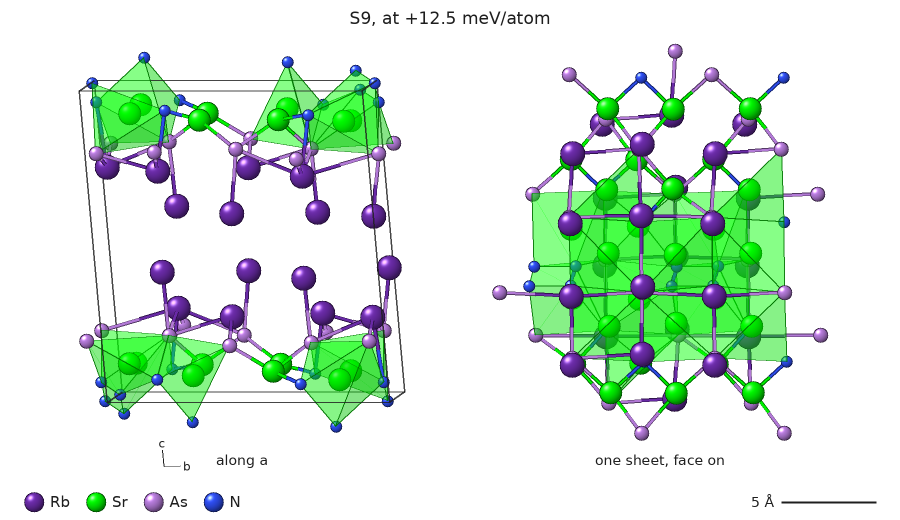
S9, at +12.5 meV/atom, seen along a (left) and as one sheet, face on (right), with its conventional cell outlined. Polyhedra are drawn round Sr where four to nine neighbours enclose it.

S10, with 48 atoms in the cell that was calculated:
P1; a 7.544, b 15.146, c 16.745, α 83.3, β 83.3, γ 89.6
Rb 0.268 0.532 0.894
Rb 0.169 0.986 0.234
Rb 0.859 0.035 0.766
Rb 0.712 0.220 0.234
Rb 0.300 0.294 0.767
Rb 0.240 0.250 0.105
Rb 0.806 0.524 0.763
Rb 0.721 0.991 0.095
Rb 0.311 0.023 0.894
Rb 0.172 0.484 0.235
Rb 0.775 0.264 0.906
Rb 0.725 0.722 0.228
Rb 0.309 0.797 0.752
Rb 0.248 0.748 0.104
Rb 0.777 0.764 0.905
Rb 0.713 0.491 0.093
Sr 0.381 0.072 0.400
Sr 0.085 0.672 0.603
Sr 0.897 0.850 0.408
Sr 0.628 0.429 0.592
Sr 0.380 0.841 0.397
Sr 0.085 0.445 0.583
Sr 0.919 0.074 0.419
Sr 0.613 0.677 0.600
Sr 0.370 0.575 0.402
Sr 0.097 0.174 0.596
Sr 0.891 0.347 0.405
Sr 0.653 0.945 0.608
Sr 0.396 0.347 0.400
Sr 0.126 0.934 0.579
Sr 0.910 0.573 0.416
Sr 0.640 0.184 0.599
As 0.678 0.981 0.299
As 0.330 0.536 0.689
As 0.167 0.221 0.314
As 0.862 0.296 0.703
As 0.673 0.490 0.295
As 0.339 0.050 0.688
As 0.151 0.721 0.310
As 0.844 0.794 0.703
N 0.151 0.955 0.426
N 0.847 0.566 0.565
N 0.459 0.836 0.550
N 0.612 0.831 0.504
N 0.146 0.456 0.432
N 0.880 0.067 0.568
N 0.331 0.778 0.554
N 0.610 0.312 0.498
Rb has 1 to 6 As/N at 3.19–4.32 Å (uncounted ones from 4.39); Sr has 3 to 6 As/N at 2.43–3.37 Å; N–N contacts of 1.31–1.32 Å.
Volume 39.31 Å³/atom. Energy +12.5 meV/atom.
By those neighbours, the Rb polyhedra share corners and edges with one another and form sheets; the Sr polyhedra share corners, edges and faces with one another and form sheets. All the bonds between cations and anions together form sheets.

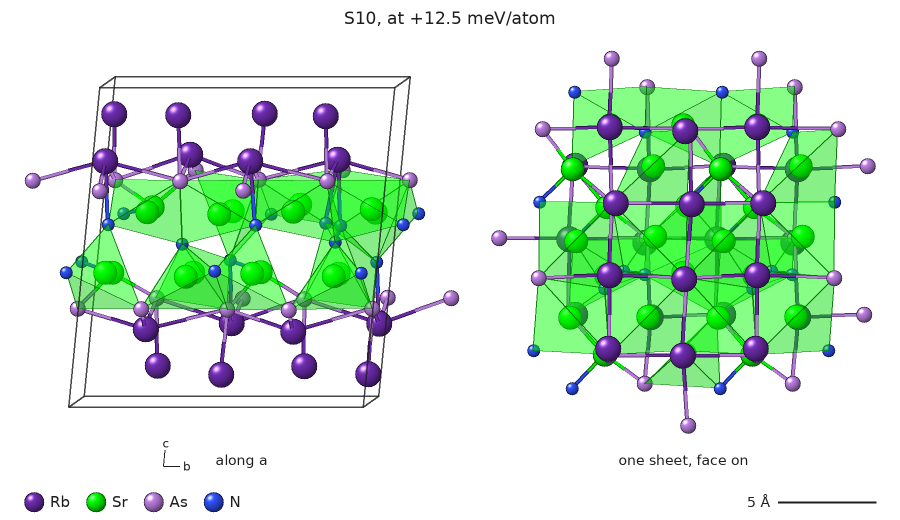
S10, at +12.5 meV/atom, seen along a (left) and as one sheet, face on (right), with its conventional cell outlined. Polyhedra are drawn round Sr where four to nine neighbours enclose it.

S11, with 48 atoms in the cell that was calculated:
P1; a 7.500, b 15.068, c 16.789, α 83.4, β 83.2, γ 89.7
Rb 0.412 0.972 0.101
Rb 0.495 0.019 0.767
Rb 0.833 0.463 0.239
Rb 0.961 0.778 0.772
Rb 0.389 0.203 0.242
Rb 0.439 0.749 0.900
Rb 0.872 0.973 0.240
Rb 0.962 0.009 0.901
Rb 0.381 0.476 0.105
Rb 0.515 0.514 0.769
Rb 0.918 0.232 0.098
Rb 0.995 0.275 0.770
Rb 0.381 0.705 0.249
Rb 0.460 0.251 0.901
Rb 0.911 0.735 0.100
Rb 0.963 0.506 0.909
Sr 0.781 0.928 0.583
Sr 0.079 0.820 0.401
Sr 0.301 0.159 0.585
Sr 0.577 0.067 0.419
Sr 0.760 0.154 0.601
Sr 0.083 0.067 0.400
Sr 0.318 0.927 0.601
Sr 0.608 0.829 0.399
Sr 0.765 0.424 0.585
Sr 0.079 0.313 0.393
Sr 0.309 0.660 0.606
Sr 0.562 0.566 0.422
Sr 0.792 0.650 0.594
Sr 0.040 0.551 0.397
Sr 0.303 0.431 0.601
Sr 0.576 0.316 0.403
As 0.013 0.028 0.693
As 0.367 0.956 0.304
As 0.535 0.781 0.694
As 0.846 0.200 0.300
As 0.008 0.521 0.705
As 0.359 0.458 0.307
As 0.506 0.279 0.692
As 0.847 0.701 0.301
N 0.543 0.045 0.575
N 0.848 0.934 0.436
N 0.235 0.662 0.454
N 0.363 0.721 0.450
N 0.537 0.546 0.575
N 0.824 0.421 0.439
N 0.080 0.667 0.499
N 0.303 0.192 0.438
Rb has 1 to 6 As/N at 3.17–4.23 Å; Sr has 3 to 6 As/N at 2.42–3.33 Å; N–N contacts of 1.31–1.32 Å.
Volume 38.99 Å³/atom. Energy +13.2 meV/atom.
By those neighbours, the Rb polyhedra share corners and edges with one another and form sheets; the Sr polyhedra share corners, edges and faces with one another and form sheets. All the bonds between cations and anions together form sheets.

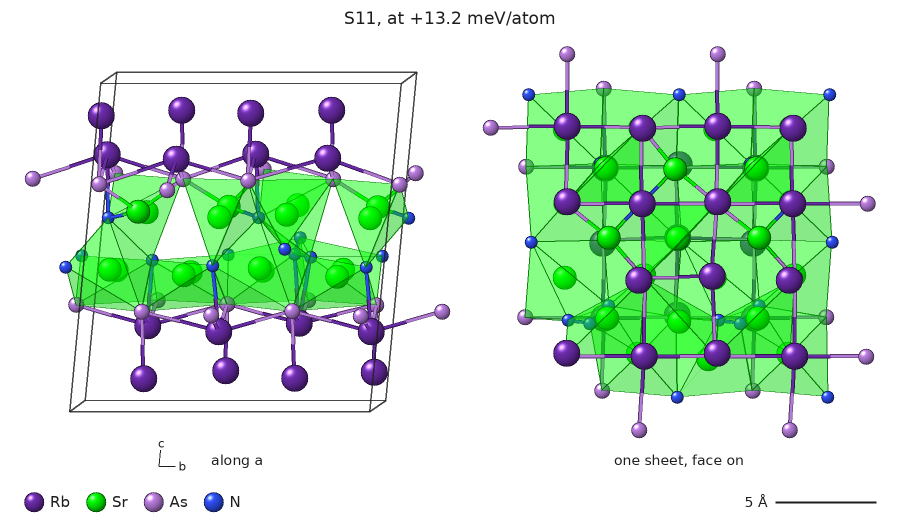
S11, at +13.2 meV/atom, seen along a (left) and as one sheet, face on (right), with its conventional cell outlined. Polyhedra are drawn round Sr where four to nine neighbours enclose it.

S12, with 48 atoms in the cell that was calculated:
P1; a 7.496, b 14.987, c 16.705, α 95.7, β 96.9, γ 91.1
Rb 0.705 0.469 0.907
Rb 0.841 0.997 0.237
Rb 0.194 0.969 0.765
Rb 0.297 0.774 0.242
Rb 0.689 0.710 0.770
Rb 0.766 0.740 0.097
Rb 0.159 0.469 0.773
Rb 0.296 0.008 0.098
Rb 0.736 0.974 0.901
Rb 0.824 0.511 0.246
Rb 0.225 0.735 0.902
Rb 0.313 0.278 0.249
Rb 0.712 0.199 0.763
Rb 0.784 0.244 0.108
Rb 0.240 0.232 0.906
Rb 0.277 0.507 0.108
Sr 0.606 0.904 0.397
Sr 0.883 0.321 0.601
Sr 0.102 0.152 0.401
Sr 0.370 0.555 0.603
Sr 0.624 0.144 0.393
Sr 0.912 0.556 0.590
Sr 0.107 0.916 0.419
Sr 0.364 0.323 0.614
Sr 0.619 0.413 0.414
Sr 0.929 0.833 0.603
Sr 0.112 0.664 0.404
Sr 0.384 0.066 0.602
Sr 0.609 0.659 0.397
Sr 0.902 0.059 0.577
Sr 0.093 0.424 0.427
Sr 0.384 0.826 0.587
As 0.323 0.020 0.300
As 0.666 0.461 0.701
As 0.842 0.773 0.300
As 0.173 0.704 0.695
As 0.327 0.515 0.313
As 0.678 0.955 0.694
As 0.847 0.280 0.312
As 0.151 0.199 0.701
N 0.864 0.039 0.427
N 0.137 0.435 0.579
N 0.606 0.205 0.552
N 0.419 0.278 0.458
N 0.854 0.548 0.442
N 0.149 0.942 0.574
N 0.573 0.272 0.506
N 0.390 0.780 0.441
Rb has 1 to 5 As/N at 3.15–4.31 Å; Sr has 3 to 6 As/N at 2.42–3.25 Å (uncounted ones from 3.17); N–N contacts of 1.33 Å.
Volume 38.61 Å³/atom. Energy +13.4 meV/atom.
By those neighbours, the Rb polyhedra share corners and edges with one another and form sheets; the Sr polyhedra share corners, edges and faces with one another and form sheets. All the bonds between cations and anions together form sheets.

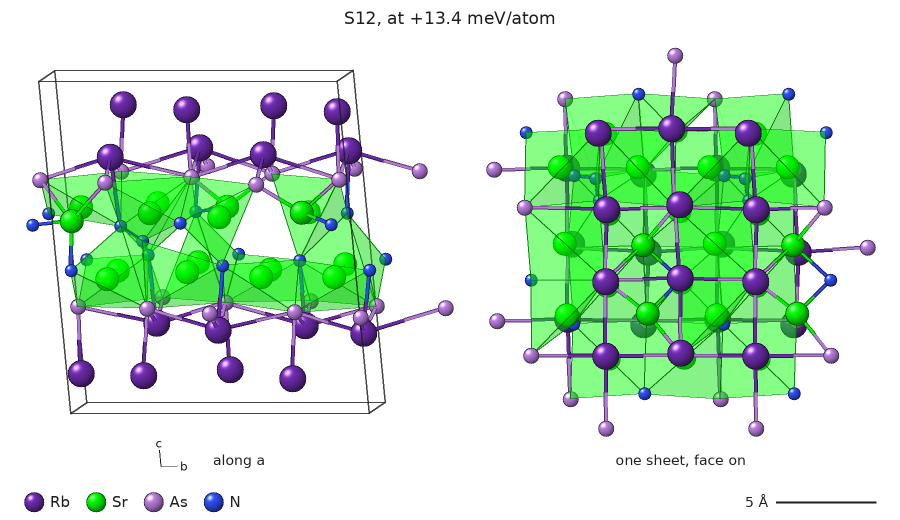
S12, at +13.4 meV/atom, seen along a (left) and as one sheet, face on (right), with its conventional cell outlined. Polyhedra are drawn round Sr where four to nine neighbours enclose it.

S13, with 48 atoms in the cell that was calculated:
P1; a 7.515, b 15.047, c 16.711, α 95.8, β 97.0, γ 91.1
Rb 0.719 0.467 0.902
Rb 0.860 0.011 0.234
Rb 0.187 0.970 0.762
Rb 0.308 0.771 0.239
Rb 0.714 0.704 0.772
Rb 0.777 0.744 0.108
Rb 0.174 0.483 0.770
Rb 0.312 0.008 0.100
Rb 0.735 0.971 0.896
Rb 0.832 0.510 0.242
Rb 0.242 0.742 0.911
Rb 0.293 0.279 0.236
Rb 0.695 0.198 0.756
Rb 0.767 0.250 0.101
Rb 0.225 0.235 0.900
Rb 0.284 0.506 0.096
Sr 0.641 0.924 0.402
Sr 0.903 0.326 0.604
Sr 0.131 0.159 0.406
Sr 0.375 0.575 0.600
Sr 0.648 0.156 0.392
Sr 0.913 0.555 0.585
Sr 0.100 0.925 0.419
Sr 0.382 0.335 0.611
Sr 0.621 0.411 0.403
Sr 0.921 0.828 0.600
Sr 0.115 0.648 0.408
Sr 0.383 0.066 0.595
Sr 0.611 0.646 0.404
Sr 0.904 0.061 0.578
Sr 0.101 0.421 0.425
Sr 0.377 0.819 0.600
As 0.343 0.018 0.306
As 0.678 0.465 0.699
As 0.844 0.776 0.316
As 0.150 0.708 0.708
As 0.329 0.510 0.298
As 0.677 0.955 0.687
As 0.862 0.279 0.306
As 0.160 0.201 0.696
N 0.875 0.045 0.426
N 0.142 0.437 0.577
N 0.601 0.193 0.552
N 0.419 0.269 0.459
N 0.856 0.536 0.435
N 0.144 0.936 0.569
N 0.447 0.202 0.506
N 0.399 0.688 0.502
Rb has 1 to 5 As/N at 3.19–4.29 Å (uncounted ones from 3.75); Sr has 3 to 6 As/N at 2.44–3.27 Å (uncounted ones from 3.07); N–N contacts of 1.32–1.33 Å.
Volume 38.86 Å³/atom. Energy +13.8 meV/atom.
By those neighbours, the Rb polyhedra share corners and edges with one another and form sheets; the Sr polyhedra share corners, edges and faces with one another and form sheets. All the bonds between cations and anions together form sheets.

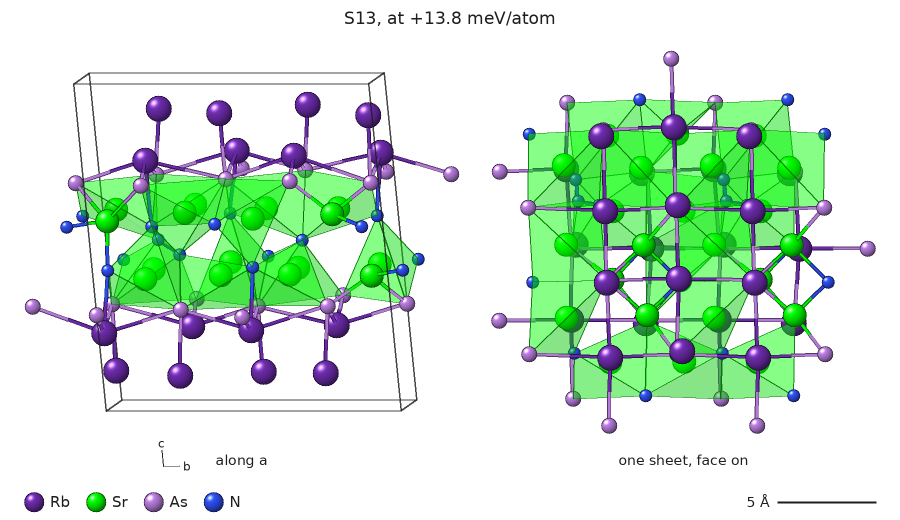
S13, at +13.8 meV/atom, seen along a (left) and as one sheet, face on (right), with its conventional cell outlined. Polyhedra are drawn round Sr where four to nine neighbours enclose it.

S14, with 24 atoms in the cell that was calculated:
C2/m; a 24.621, b 5.162, c 12.766, α 90.0, β 91.5, γ 90.0
Rb 4i 0.865 0.000 0.243
Rb 4i 0.779 0.000 0.908
Rb 4i 0.885 0.500 0.760
Rb 4i 0.766 0.500 0.592
Sr 4i 0.527 0.000 0.831
Sr 4i 0.569 0.500 0.012
Sr 4i 0.518 0.500 0.333
Sr 4i 0.571 0.000 0.508
As 4i 0.858 0.500 0.035
As 4i 0.859 0.000 0.557
N 4i 0.504 0.500 0.858
N 4i 0.000 0.500 0.359
Rb has 3 or 4 As/N at 3.25–4.03 Å (uncounted ones from 4.07); Sr has 4 As/N at 2.47–3.30 Å.
Volume 33.79 Å³/atom. Energy +13.8 meV/atom.
By those neighbours, the Rb polyhedra share corners and edges with one another and form sheets; the Sr polyhedra share corners and edges with one another and form sheets. All the bonds between cations and anions together form a three-dimensional network.

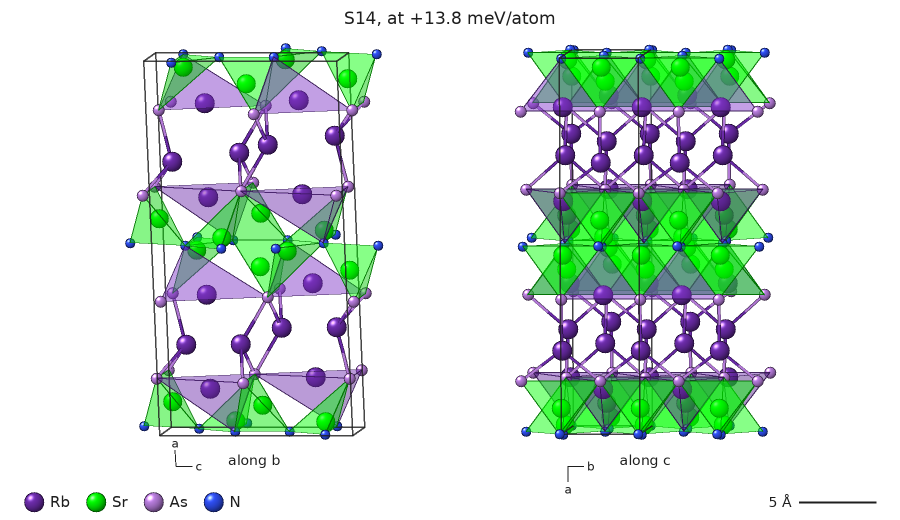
S14, at +13.8 meV/atom, seen along b (left) and along c (right), with its conventional cell outlined. Polyhedra are drawn round Rb and Sr where four to nine neighbours enclose it.

S15, with 48 atoms in the cell that was calculated:
P-1; a 11.217, b 11.540, c 16.292, α 99.4, β 110.0, γ 91.6
Rb 2i 0.105 0.589 0.401
Rb 2i 0.745 0.125 0.721
Rb 2i 0.537 0.609 0.391
Rb 2i 0.742 0.739 0.728
Rb 2i 0.611 0.089 0.407
Rb 2i 0.246 0.626 0.724
Rb 2i 0.026 0.103 0.389
Rb 2i 0.237 0.236 0.735
Sr 2i 0.822 0.449 0.887
Sr 2i 0.661 0.470 0.066
Sr 2i 0.050 0.234 0.910
Sr 2i 0.927 0.279 0.090
Sr 2i 0.334 0.930 0.891
Sr 2i 0.166 0.999 0.073
Sr 2i 0.577 0.724 0.901
Sr 2i 0.393 0.785 0.093
As 2i 0.058 0.452 0.823
As 2i 0.523 0.448 0.838
As 2i 0.545 0.950 0.814
As 2i 0.047 0.965 0.840
N 2i 0.840 0.236 0.926
N 2i 0.830 0.782 0.925
N 2i 0.171 0.328 0.085
N 2i 0.372 0.740 0.933
Rb has 1 to 4 As/N at 2.97–3.95 Å; Sr has 3 to 5 As/N at 2.42–3.50 Å (uncounted ones from 3.24); N–N contacts of 1.26 Å.
Volume 40.56 Å³/atom. Energy +13.8 meV/atom.
By those neighbours, the Rb polyhedra share corners and edges with one another and form isolated groups; the Sr polyhedra share corners, edges and faces with one another and form sheets. All the bonds between cations and anions together form sheets.

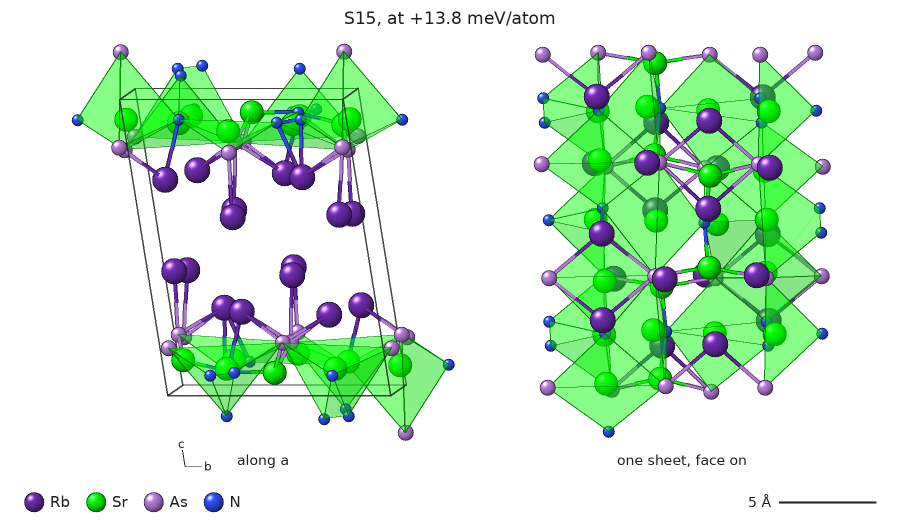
S15, at +13.8 meV/atom, seen along a (left) and as one sheet, face on (right), with its conventional cell outlined. Polyhedra are drawn round Sr where four to nine neighbours enclose it.

S16, with 48 atoms in the cell that was calculated:
P1; a 7.570, b 15.071, c 16.735, α 96.7, β 96.5, γ 90.1
Rb 0.931 0.027 0.114
Rb 0.853 0.466 0.761
Rb 0.424 0.758 0.101
Rb 0.380 0.717 0.762
Rb 0.944 0.788 0.235
Rb 0.902 0.737 0.895
Rb 0.464 0.024 0.245
Rb 0.390 0.490 0.895
Rb 0.950 0.526 0.098
Rb 0.857 0.974 0.771
Rb 0.435 0.258 0.090
Rb 0.329 0.228 0.773
Rb 0.977 0.306 0.232
Rb 0.873 0.239 0.904
Rb 0.496 0.522 0.236
Rb 0.388 0.987 0.912
Sr 0.577 0.560 0.579
Sr 0.271 0.185 0.399
Sr 0.056 0.334 0.578
Sr 0.737 0.949 0.421
Sr 0.606 0.325 0.594
Sr 0.263 0.910 0.415
Sr 0.042 0.566 0.600
Sr 0.799 0.197 0.390
Sr 0.589 0.073 0.608
Sr 0.290 0.671 0.403
Sr 0.047 0.838 0.604
Sr 0.775 0.431 0.415
Sr 0.545 0.839 0.594
Sr 0.274 0.427 0.394
Sr 0.050 0.066 0.596
Sr 0.744 0.666 0.404
As 0.345 0.459 0.687
As 0.998 0.029 0.318
As 0.819 0.711 0.687
As 0.516 0.796 0.305
As 0.337 0.977 0.709
As 0.988 0.547 0.305
As 0.870 0.215 0.700
As 0.500 0.291 0.291
N 0.817 0.446 0.570
N 0.454 0.043 0.454
N 0.057 0.305 0.430
N 0.571 0.184 0.496
N 0.807 0.954 0.570
N 0.525 0.555 0.430
N 0.576 0.105 0.454
N 0.259 0.794 0.509
Rb has 1 to 6 As/N at 3.14–4.29 Å (uncounted ones from 4.35); Sr has 3 to 6 As/N at 2.43–3.33 Å; N–N contacts of 1.31 Å.
Volume 39.25 Å³/atom. Energy +14.1 meV/atom.
By those neighbours, the Rb polyhedra share corners and edges with one another and form sheets; the Sr polyhedra share corners, edges and faces with one another and form sheets. All the bonds between cations and anions together form sheets.

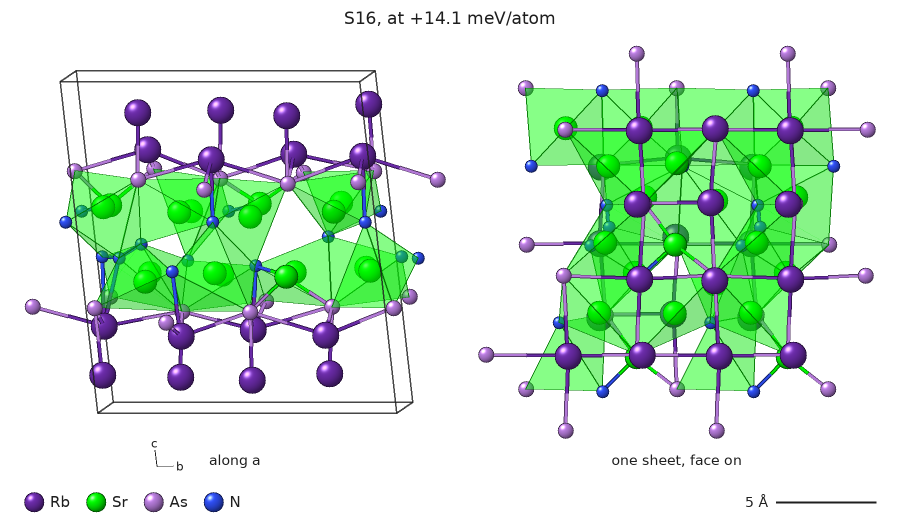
S16, at +14.1 meV/atom, seen along a (left) and as one sheet, face on (right), with its conventional cell outlined. Polyhedra are drawn round Sr where four to nine neighbours enclose it.

S17, with 24 atoms in the cell that was calculated:
P1; a 5.142, b 6.927, c 24.501, α 89.9, β 90.0, γ 68.2
Rb 0.225 0.573 0.131
Rb 0.956 0.110 0.232
Rb 0.840 0.338 0.380
Rb 0.646 0.727 0.267
Rb 0.311 0.397 0.631
Rb 0.579 0.860 0.732
Rb 0.694 0.634 0.879
Rb 0.888 0.245 0.766
Sr 0.901 0.215 0.524
Sr 0.634 0.755 0.024
Sr 0.566 0.886 0.429
Sr 0.957 0.108 0.069
Sr 0.294 0.435 0.978
Sr 0.241 0.536 0.478
Sr 0.968 0.085 0.929
Sr 0.578 0.862 0.570
As 0.513 0.996 0.142
As 0.126 0.767 0.358
As 0.023 0.973 0.642
As 0.408 0.205 0.857
N 0.104 0.814 0.000
N 0.431 0.157 0.501
N 0.714 0.591 0.499
N 0.821 0.380 0.998
Rb has 3 or 4 As/N at 3.33–3.81 Å; Sr has 4 As/N at 2.47–3.31 Å.
Volume 33.76 Å³/atom. Energy +14.3 meV/atom.
By those neighbours, the Rb polyhedra share corners and edges with one another and form sheets; the Sr polyhedra share corners and edges with one another and form sheets. All the bonds between cations and anions together form a three-dimensional network.

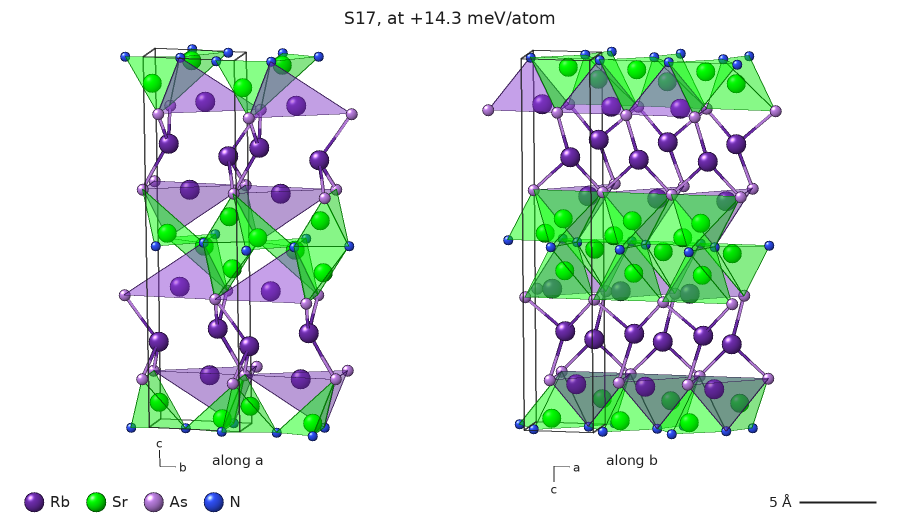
S17, at +14.3 meV/atom, seen along a (left) and along b (right), with its conventional cell outlined. Polyhedra are drawn round Rb and Sr where four to nine neighbours enclose it.

S18, with 48 atoms in the cell that was calculated:
P1; a 7.544, b 15.190, c 16.749, α 83.1, β 83.0, γ 89.6
Rb 0.260 0.535 0.899
Rb 0.164 0.001 0.238
Rb 0.845 0.039 0.767
Rb 0.702 0.219 0.231
Rb 0.286 0.290 0.765
Rb 0.225 0.260 0.093
Rb 0.802 0.539 0.769
Rb 0.716 0.997 0.098
Rb 0.291 0.024 0.912
Rb 0.151 0.486 0.238
Rb 0.756 0.272 0.892
Rb 0.694 0.733 0.238
Rb 0.279 0.806 0.761
Rb 0.219 0.756 0.110
Rb 0.750 0.771 0.911
Rb 0.695 0.493 0.109
Sr 0.363 0.093 0.404
Sr 0.070 0.680 0.603
Sr 0.883 0.858 0.410
Sr 0.608 0.450 0.599
Sr 0.365 0.853 0.400
Sr 0.067 0.450 0.586
Sr 0.898 0.078 0.422
Sr 0.595 0.687 0.604
Sr 0.349 0.574 0.406
Sr 0.110 0.172 0.594
Sr 0.899 0.345 0.409
Sr 0.636 0.946 0.616
Sr 0.360 0.336 0.401
Sr 0.111 0.940 0.582
Sr 0.893 0.578 0.420
Sr 0.604 0.172 0.600
As 0.662 0.986 0.300
As 0.307 0.542 0.692
As 0.128 0.231 0.297
As 0.825 0.303 0.684
As 0.656 0.479 0.319
As 0.318 0.043 0.712
As 0.141 0.723 0.316
As 0.827 0.794 0.709
N 0.132 0.961 0.429
N 0.827 0.573 0.569
N 0.444 0.844 0.552
N 0.598 0.837 0.508
N 0.124 0.455 0.435
N 0.863 0.067 0.572
N 0.315 0.785 0.557
N 0.397 0.206 0.498
Rb has 1 to 6 As/N at 3.16–4.29 Å (uncounted ones from 4.35); Sr has 3 to 6 As/N at 2.42–3.44 Å; N–N contacts of 1.31–1.32 Å.
Volume 39.40 Å³/atom. Energy +14.6 meV/atom.
By those neighbours, the Rb polyhedra share corners and edges with one another and form sheets; the Sr polyhedra share corners, edges and faces with one another and form sheets. All the bonds between cations and anions together form sheets.

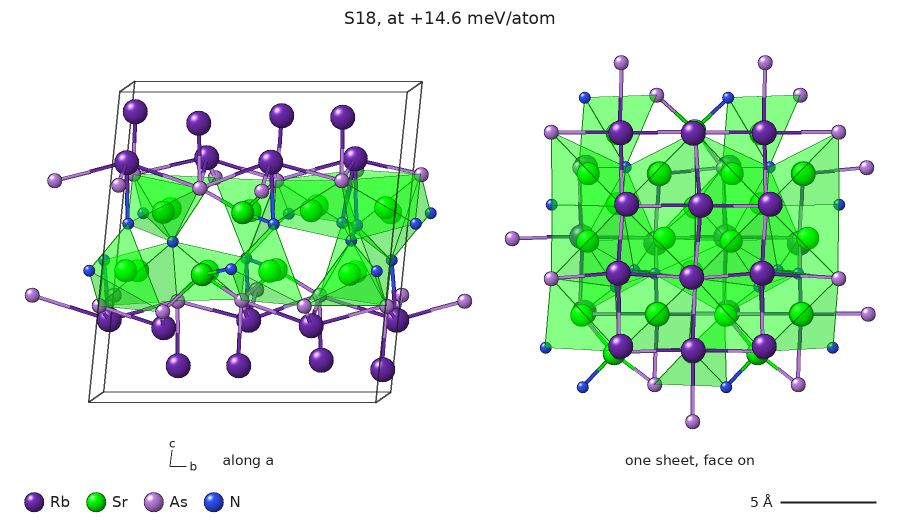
S18, at +14.6 meV/atom, seen along a (left) and as one sheet, face on (right), with its conventional cell outlined. Polyhedra are drawn round Sr where four to nine neighbours enclose it.

S19, with 48 atoms in the cell that was calculated:
P1; a 7.506, b 15.062, c 16.690, α 95.5, β 96.7, γ 91.4
Rb 0.714 0.469 0.906
Rb 0.851 0.005 0.233
Rb 0.182 0.975 0.763
Rb 0.303 0.769 0.240
Rb 0.711 0.703 0.775
Rb 0.772 0.742 0.109
Rb 0.170 0.486 0.772
Rb 0.304 0.012 0.101
Rb 0.728 0.973 0.896
Rb 0.821 0.510 0.245
Rb 0.237 0.745 0.913
Rb 0.300 0.286 0.238
Rb 0.700 0.203 0.758
Rb 0.775 0.249 0.103
Rb 0.232 0.238 0.900
Rb 0.275 0.508 0.098
Sr 0.633 0.922 0.403
Sr 0.892 0.329 0.604
Sr 0.115 0.159 0.402
Sr 0.371 0.578 0.601
Sr 0.629 0.150 0.390
Sr 0.909 0.558 0.588
Sr 0.095 0.925 0.420
Sr 0.370 0.338 0.613
Sr 0.617 0.410 0.411
Sr 0.920 0.833 0.602
Sr 0.110 0.651 0.410
Sr 0.383 0.066 0.596
Sr 0.608 0.647 0.406
Sr 0.900 0.068 0.577
Sr 0.094 0.426 0.426
Sr 0.375 0.822 0.602
As 0.332 0.016 0.305
As 0.669 0.468 0.703
As 0.840 0.777 0.316
As 0.146 0.711 0.710
As 0.326 0.513 0.301
As 0.676 0.960 0.688
As 0.854 0.280 0.308
As 0.163 0.202 0.695
N 0.868 0.044 0.424
N 0.139 0.442 0.578
N 0.634 0.201 0.550
N 0.428 0.268 0.462
N 0.852 0.539 0.439
N 0.147 0.941 0.570
N 0.582 0.270 0.511
N 0.394 0.692 0.503
Rb has 1 to 5 As/N at 3.17–4.34 Å (uncounted ones from 3.78); Sr has 3 to 6 As/N at 2.43–3.27 Å (uncounted ones from 3.08); N–N contacts of 1.32–1.33 Å.
Volume 38.83 Å³/atom. Energy +14.9 meV/atom.
By those neighbours, the Rb polyhedra share corners and edges with one another and form sheets; the Sr polyhedra share corners, edges and faces with one another and form sheets. All the bonds between cations and anions together form sheets.

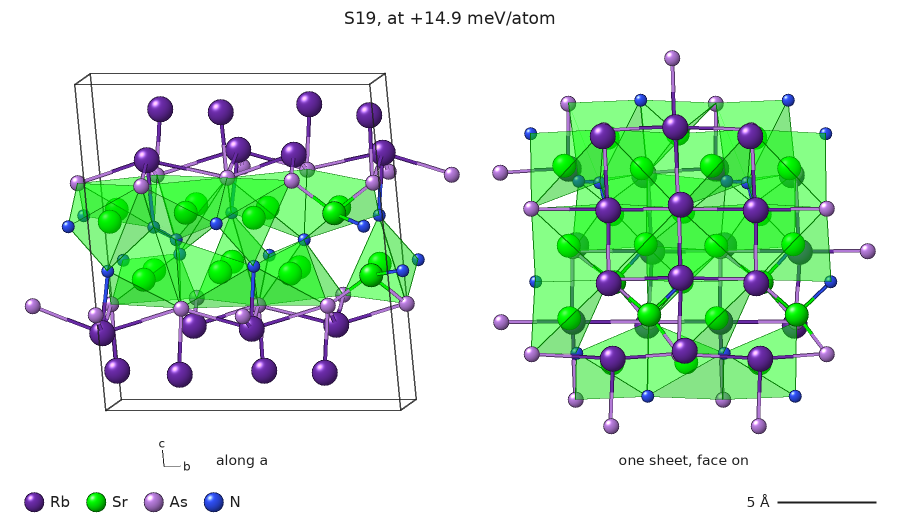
S19, at +14.9 meV/atom, seen along a (left) and as one sheet, face on (right), with its conventional cell outlined. Polyhedra are drawn round Sr where four to nine neighbours enclose it.

S20, with 48 atoms in the cell that was calculated:
P1; a 7.466, b 15.013, c 16.946, α 93.8, β 98.0, γ 92.3
Rb 0.711 0.457 0.894
Rb 0.770 0.014 0.243
Rb 0.177 0.996 0.766
Rb 0.271 0.715 0.190
Rb 0.715 0.684 0.772
Rb 0.758 0.753 0.089
Rb 0.145 0.476 0.760
Rb 0.230 0.969 0.234
Rb 0.727 0.976 0.904
Rb 0.871 0.487 0.222
Rb 0.239 0.744 0.900
Rb 0.295 0.285 0.239
Rb 0.677 0.209 0.748
Rb 0.754 0.228 0.096
Rb 0.212 0.233 0.891
Rb 0.312 0.479 0.077
Sr 0.594 0.917 0.421
Sr 0.884 0.332 0.594
Sr 0.102 0.151 0.414
Sr 0.370 0.572 0.604
Sr 0.601 0.145 0.405
Sr 0.897 0.564 0.560
Sr 0.083 0.923 0.437
Sr 0.364 0.335 0.603
Sr 0.643 0.413 0.389
Sr 0.884 0.830 0.618
Sr 0.148 0.651 0.388
Sr 0.375 0.065 0.581
Sr 0.671 0.650 0.360
Sr 0.899 0.060 0.586
Sr 0.127 0.420 0.418
Sr 0.359 0.836 0.631
As 0.673 0.464 0.692
As 0.907 0.794 0.287
As 0.137 0.695 0.703
As 0.531 0.728 0.507
As 0.348 0.517 0.282
As 0.663 0.974 0.704
As 0.849 0.265 0.301
As 0.154 0.204 0.687
N 0.843 0.040 0.436
N 0.133 0.446 0.565
N 0.592 0.228 0.544
N 0.414 0.303 0.448
N 0.344 0.030 0.412
N 0.894 0.544 0.409
N 0.123 0.939 0.586
N 0.570 0.293 0.494
Rb has 1 to 5 As/N at 3.08–4.20 Å (uncounted ones from 4.19); Sr has 3 to 6 As/N at 2.45–3.39 Å (uncounted ones from 3.16); N–N contacts of 1.33 Å.
Volume 39.05 Å³/atom. Energy +15.2 meV/atom.

S21, with 48 atoms in the cell that was calculated:
P1; a 7.503, b 15.105, c 16.702, α 95.7, β 96.6, γ 92.1
Rb 0.625 0.036 0.094
Rb 0.516 0.998 0.759
Rb 0.096 0.526 0.239
Rb 0.038 0.210 0.760
Rb 0.616 0.805 0.228
Rb 0.558 0.263 0.901
Rb 0.056 0.993 0.897
Rb 0.559 0.535 0.096
Rb 0.466 0.509 0.767
Rb 0.078 0.766 0.087
Rb 0.990 0.733 0.765
Rb 0.613 0.309 0.236
Rb 0.531 0.767 0.898
Rb 0.094 0.259 0.105
Rb 0.005 0.489 0.893
Rb 0.886 0.427 0.425
Sr 0.195 0.021 0.262
Sr 0.221 0.081 0.572
Sr 0.941 0.163 0.395
Sr 0.702 0.851 0.584
Sr 0.436 0.936 0.419
Sr 0.249 0.855 0.601
Sr 0.915 0.927 0.395
Sr 0.705 0.095 0.595
Sr 0.430 0.180 0.407
Sr 0.216 0.588 0.583
Sr 0.915 0.686 0.387
Sr 0.662 0.357 0.609
Sr 0.358 0.463 0.415
Sr 0.191 0.346 0.601
Sr 0.664 0.585 0.587
Sr 0.417 0.696 0.388
As 0.997 0.977 0.689
As 0.630 0.045 0.295
As 0.470 0.225 0.697
As 0.146 0.813 0.287
As 0.964 0.494 0.688
As 0.618 0.544 0.300
As 0.489 0.729 0.693
As 0.162 0.295 0.310
N 0.468 0.966 0.570
N 0.184 0.056 0.409
N 0.875 0.256 0.537
N 0.718 0.233 0.494
N 0.432 0.462 0.566
N 0.181 0.601 0.438
N 0.990 0.196 0.555
N 0.702 0.808 0.436
Rb has 1 to 5 As/N at 3.13–4.34 Å (uncounted ones from 3.51); Sr has 3 to 6 As/N at 2.43–3.29 Å; N–N contacts of 1.31–1.32 Å.
Volume 38.93 Å³/atom. Energy +16.0 meV/atom.

S22, with 48 atoms in the cell that was calculated:
P1; a 7.478, b 14.867, c 16.856, α 94.6, β 98.3, γ 91.4
Rb 0.715 0.454 0.903
Rb 0.852 0.992 0.238
Rb 0.139 0.964 0.777
Rb 0.285 0.774 0.227
Rb 0.714 0.679 0.773
Rb 0.764 0.728 0.099
Rb 0.142 0.478 0.764
Rb 0.290 0.010 0.104
Rb 0.705 0.967 0.911
Rb 0.861 0.479 0.227
Rb 0.239 0.729 0.909
Rb 0.299 0.264 0.240
Rb 0.786 0.205 0.760
Rb 0.765 0.228 0.094
Rb 0.286 0.222 0.813
Rb 0.295 0.488 0.088
Sr 0.634 0.896 0.400
Sr 0.897 0.310 0.590
Sr 0.108 0.143 0.404
Sr 0.373 0.559 0.606
Sr 0.626 0.134 0.390
Sr 0.896 0.549 0.567
Sr 0.103 0.911 0.434
Sr 0.356 0.313 0.603
Sr 0.632 0.397 0.394
Sr 0.880 0.828 0.611
Sr 0.125 0.638 0.394
Sr 0.357 0.074 0.606
Sr 0.646 0.629 0.367
Sr 0.897 0.064 0.580
Sr 0.119 0.407 0.420
Sr 0.365 0.836 0.636
As 0.324 0.003 0.310
As 0.674 0.442 0.698
As 0.872 0.772 0.300
As 0.133 0.694 0.704
As 0.515 0.726 0.507
As 0.330 0.500 0.290
As 0.671 0.979 0.711
As 0.852 0.260 0.300
N 0.865 0.028 0.428
N 0.140 0.434 0.570
N 0.598 0.201 0.542
N 0.412 0.277 0.448
N 0.879 0.526 0.417
N 0.127 0.936 0.586
N 0.569 0.268 0.494
N 0.133 0.194 0.640
Rb has 1 to 5 As/N at 2.97–4.15 Å (uncounted ones from 3.75); Sr has 4 to 6 As/N at 2.44–3.42 Å (uncounted ones from 3.10); N–N contacts of 1.33 Å.
Volume 38.49 Å³/atom. Energy +16.2 meV/atom.

S23, with 48 atoms in the cell that was calculated:
P1; a 7.492, b 15.037, c 16.718, α 95.2, β 96.7, γ 91.2
Rb 0.706 0.469 0.913
Rb 0.817 0.005 0.228
Rb 0.171 0.966 0.763
Rb 0.325 0.769 0.235
Rb 0.705 0.703 0.765
Rb 0.786 0.740 0.107
Rb 0.159 0.485 0.769
Rb 0.272 0.009 0.083
Rb 0.715 0.967 0.898
Rb 0.800 0.505 0.244
Rb 0.235 0.736 0.903
Rb 0.291 0.277 0.237
Rb 0.690 0.198 0.763
Rb 0.764 0.242 0.103
Rb 0.220 0.237 0.890
Rb 0.262 0.505 0.107
Sr 0.590 0.924 0.406
Sr 0.898 0.327 0.605
Sr 0.117 0.156 0.402
Sr 0.399 0.570 0.611
Sr 0.630 0.148 0.386
Sr 0.892 0.562 0.587
Sr 0.088 0.925 0.398
Sr 0.375 0.330 0.613
Sr 0.618 0.407 0.410
Sr 0.869 0.803 0.595
Sr 0.068 0.647 0.400
Sr 0.409 0.056 0.584
Sr 0.613 0.648 0.421
Sr 0.874 0.078 0.575
Sr 0.097 0.423 0.430
Sr 0.416 0.813 0.598
As 0.323 0.028 0.283
As 0.678 0.453 0.711
As 0.812 0.774 0.315
As 0.162 0.710 0.697
As 0.324 0.523 0.314
As 0.699 0.959 0.695
As 0.856 0.280 0.308
As 0.171 0.185 0.685
N 0.868 0.044 0.430
N 0.144 0.437 0.581
N 0.643 0.198 0.546
N 0.431 0.264 0.459
N 0.853 0.536 0.433
N 0.348 0.919 0.497
N 0.584 0.267 0.508
N 0.629 0.688 0.570
Rb has 1 to 5 As/N at 3.13–4.26 Å (uncounted ones from 3.76); Sr has 3 to 6 As/N at 2.41–3.28 Å (uncounted ones from 3.09); N–N contacts of 1.32–1.33 Å.
Volume 38.79 Å³/atom. Energy +16.3 meV/atom.

S33, with 48 atoms in the cell that was calculated:
P1; a 10.782, b 11.097, c 16.853, α 107.5, β 97.9, γ 92.0
Rb 0.388 0.419 0.573
Rb 0.782 0.287 0.271
Rb 0.399 0.886 0.604
Rb 0.306 0.762 0.265
Rb 0.699 0.729 0.730
Rb 0.606 0.610 0.396
Rb 0.216 0.203 0.725
Rb 0.609 0.077 0.422
Rb 0.919 0.424 0.621
Rb 0.344 0.289 0.270
Rb 0.905 0.930 0.600
Rb 0.843 0.738 0.250
Rb 0.158 0.766 0.748
Rb 0.093 0.569 0.396
Rb 0.658 0.213 0.728
Rb 0.088 0.071 0.376
Sr 0.522 0.178 0.095
Sr 0.481 0.324 0.903
Sr 0.522 0.706 0.099
Sr 0.488 0.790 0.897
Sr 0.755 0.961 0.107
Sr 0.725 0.106 0.919
Sr 0.275 0.393 0.080
Sr 0.243 0.532 0.884
Sr 0.024 0.180 0.106
Sr 0.971 0.321 0.892
Sr 0.062 0.651 0.061
Sr 0.929 0.847 0.932
Sr 0.283 0.959 0.103
Sr 0.223 0.110 0.918
Sr 0.775 0.392 0.080
Sr 0.714 0.547 0.896
As 0.539 0.997 0.216
As 0.449 0.017 0.824
As 0.550 0.483 0.177
As 0.458 0.499 0.779
As 0.030 0.924 0.156
As 0.950 0.017 0.818
As 0.050 0.486 0.176
As 0.971 0.575 0.840
N 0.767 0.165 0.076
N 0.233 0.339 0.923
N 0.344 0.749 0.991
N 0.655 0.749 0.007
N 0.267 0.164 0.074
N 0.732 0.337 0.924
N 0.724 0.794 0.960
N 0.280 0.705 0.036
Rb has 1 to 5 As/N at 3.14–4.33 Å (uncounted ones from 4.35); Sr has 3 to 5 As/N at 2.39–3.54 Å (uncounted ones from 3.61); N–N contacts of 1.28–1.34 Å.
Volume 39.55 Å³/atom. Energy +17.9 meV/atom.
By those neighbours, the Rb polyhedra share corners and edges with one another and form sheets; the Sr polyhedra share corners, edges and faces with one another and form sheets. All the bonds between cations and anions together form sheets.

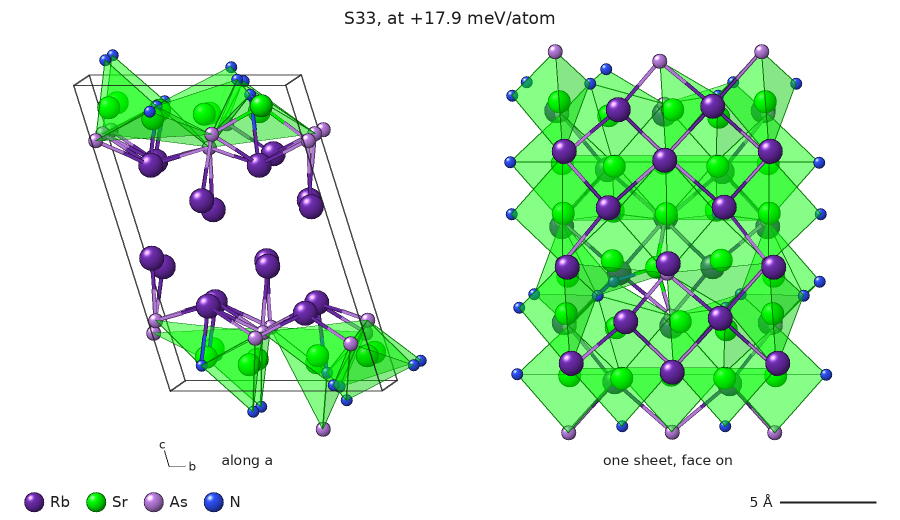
S33, at +17.9 meV/atom, seen along a (left) and as one sheet, face on (right), with its conventional cell outlined. Polyhedra are drawn round Sr where four to nine neighbours enclose it.

The lowest state's formation energy from the elements is -0.584 eV per atom. It lies at +87.0 meV/atom against the lowest mixture of the competing phases that were tried. At 0 K in this potential, Rb2Sr2AsN is unstable against decomposition into SrN2, Sr3AsN, RbSrAs and Rb. In this potential, at 100, 200, 300 and 450 K Rb2Sr2AsN is unstable, and would split into Rb, RbSrAs, Sr3AsN and N2 gas; at 600, 750 and 900 K it is unstable, and would split into Rb, Sr3As2, Sr3AsN and N2 gas.
